# The electronic properties of each polymorph of Hg3Bi5Cl28

The nominal charges in Hg3Bi5Cl28 are Hg +1, Bi +5 and Cl -1. A search with a learned interatomic potential found its low states, of which a few were chosen to stand for the rest. The states were relaxed in DFT (VASP 6.6.1, r²SCAN+rVV10, PAW, a cutoff of 600 eV, no spin-orbit coupling and no U), keeping their symmetry. They were picked by the potential's energies, as the lowest states of the close polymorphs and of some unlike ones, with samples of the orderings, so some low states are left out. The relaxations used a coarser k-mesh than the final energies and bands. Spins started parallel, so other magnetic orders weren't tried here. A structure is given by its space group, its conventional cell in Å and degrees, and one atom of each site, with its Wyckoff position and fractional coordinates. Wave vectors and meshes refer to the primitive cell that was calculated, which isn't always the one printed. An atom's neighbours are those within 1.2 times the distance of its nearest, with each distance scaled by the two atoms' covalent radii, and any within the sum of those radii.

The states, with their space group (at a looser tolerance than in the listed structures), their energy in meV per atom above the lowest in DFT and in the learned potential, their volume in Å³/atom, and their r²SCAN+rVV10 gap in eV:
S370 (an ordered state), P1: 0.0, +6.0, 27.93, 1.04, spin-polarised
F2-1 (one ordering of polymorph F2), P1: +0.1, +0.6, 27.33, 0.96, spin-polarised
F1-1 (one ordering of polymorph F1), P1: +0.6, 0.0, 27.68, 0.78, spin-polarised
S34 (an ordered state), P1: +2.1, +1.5, 27.33, 0.81, spin-polarised
F3-1 (one ordering of polymorph F3), P1: +2.1, +0.8, 27.28, 1.06, spin-polarised
S81 (an ordered state), P1: +2.1, +2.4, 27.63, 1.18, spin-polarised
S31 (an ordered state), P1: +2.2, +1.4, 27.72, 1.21, spin-polarised
S64 (an ordered state of polymorph S94), P1: +2.8, +2.1, 27.56, 0.69, spin-polarised
S94 (an ordered state), P1: +2.8, +2.6, 27.52, 0.70, spin-polarised
S60 (an ordered state), P1: +4.0, +2.0, 27.74, 1.25, spin-polarised
S72 (an ordered state), P1: +4.7, +2.2, 28.12, 0.39, spin-polarised
S61 (an ordered state), P1: +4.8, +2.1, 28.08, 1.10, spin-polarised
S486 (an ordered state), P1: +8.1, +7.1, 28.17, 0.12, spin-polarised
F2-4 (an ordering of polymorph F2), P1: +8.2, +11.7, 27.96, 0.82, spin-polarised
S452 (an ordered state), P1: +8.6, +6.7, 27.93, 1.15, spin-polarised
S707 (an ordered state), P1: +9.1, +8.9, 27.97, 0.10, spin-polarised
S862 (an ordered state), P1: +10.0, +9.8, 28.70, 0.99, spin-polarised
S489 (an ordered state), P1: +10.5, +7.2, 28.29, 0.90, spin-polarised
F1-SQS (a special quasirandom structure of polymorph F1), P1: +30.0, +36.5, 28.61, 0.70, spin-polarised

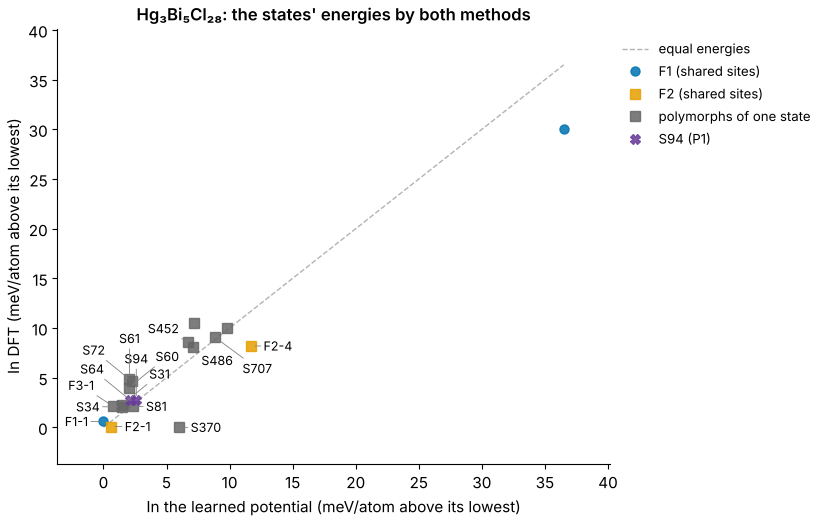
The static energies of the 19 states relaxed in r²SCAN+rVV10 against the learned potential's, by polymorph. DFT puts S370 lowest, and the potential's lowest of these, F1-1, 0.6 meV/atom above it. After a common shift the two differ by 2.6 meV/atom, as a root mean square.

## Each polymorph's properties

Each polymorph has its own properties, averaged over its own orderings and no others. An ordering's share is the potential's, for all the orderings that it stands for, times the Boltzmann factor of what DFT changes in the energy of its cell. Where one ordering's DFT energy is rough, its polymorph keeps the potential's shares, and DFT moves no weight. An error of 1 meV per atom in a large cell is several kT, so DFT's shares can fall on one ordering by chance, and the average under the potential's own shares follows in brackets. The spread is that over the orderings. The polymorphs' properties are for static structures, with no thermal expansion and no shift of the gap by vibrations.

Polymorph S370, which is taken as one ordered structure:
volume: 27.93 Å³/atom
r²SCAN+rVV10 gap: 1.038 eV
r²SCAN+rVV10 direct gap: 1.056 eV
net moment: 0.028 μB/atom
mean inverse hole mass: 0.12 per electron mass
mean inverse electron mass: 0.10 per electron mass

Polymorph F2 at 100 K: F2-1 100%. That is 1.0 effective orderings, and the weights are the potential's.
volume: 27.33 Å³/atom
r²SCAN+rVV10 gap: 0.959 eV
r²SCAN+rVV10 direct gap: 0.965 eV
net moment: 0.028 μB/atom
mean inverse hole mass: 0.18 per electron mass
mean inverse electron mass: 0.03 per electron mass

Polymorph F2 at 200 K: F2-1 100%. That is 1.0 effective orderings, and the weights are the potential's.
volume: 27.33 Å³/atom, spread 0.00 (27.33)
r²SCAN+rVV10 gap: 0.959 eV, spread 0.000 (0.959)
r²SCAN+rVV10 direct gap: 0.965 eV, spread 0.000 (0.965)
net moment: 0.028 μB/atom
mean inverse hole mass: 0.18 per electron mass, spread 0.00 (0.18)
mean inverse electron mass: 0.03 per electron mass

Polymorph F2 at 300 K: F2-1 100%. That is 1.0 effective orderings, and DFT moved under 0.05% of the weight.
volume: 27.33 Å³/atom, spread 0.01 (27.33)
r²SCAN+rVV10 gap: 0.959 eV, spread 0.002 (0.959)
r²SCAN+rVV10 direct gap: 0.965 eV, spread 0.002 (0.965)
net moment: 0.028 μB/atom
mean inverse hole mass: 0.18 per electron mass, spread 0.00 (0.18)
mean inverse electron mass: 0.03 per electron mass, spread 0.00 (0.03)

Polymorph F2 at 450 K: F2-1 100%. That is 1.0 effective orderings, and DFT moved 0.4% of the weight.
volume: 27.34 Å³/atom, spread 0.04 (27.33)
r²SCAN+rVV10 gap: 0.958 eV, spread 0.009 (0.959)
r²SCAN+rVV10 direct gap: 0.965 eV, spread 0.009 (0.965)
net moment: 0.028 μB/atom
mean inverse hole mass: 0.18 per electron mass, spread 0.00 (0.18)
mean inverse electron mass: 0.03 per electron mass, spread 0.00 (0.03)

Polymorph F2 at 600 K: F2-1 98%, F2-4 2.1%. That is 1.0 effective orderings, and DFT moved 1.8% of the weight.
volume: 27.35 Å³/atom, spread 0.09 (27.34)
r²SCAN+rVV10 gap: 0.956 eV, spread 0.021 (0.959)
r²SCAN+rVV10 direct gap: 0.962 eV, spread 0.021 (0.965)
net moment: 0.028 μB/atom
mean inverse hole mass: 0.18 per electron mass, spread 0.01 (0.18)
mean inverse electron mass: 0.03 per electron mass, spread 0.00 (0.03)

Polymorph F2 at 750 K: F2-1 94%, F2-4 6.0%. That is 1.1 effective orderings, and DFT moved 4.8% of the weight.
volume: 27.37 Å³/atom, spread 0.15 (27.34)
r²SCAN+rVV10 gap: 0.950 eV, spread 0.034 (0.957)
r²SCAN+rVV10 direct gap: 0.956 eV, spread 0.036 (0.964)
net moment: 0.028 μB/atom
mean inverse hole mass: 0.18 per electron mass, spread 0.01 (0.18)
mean inverse electron mass: 0.03 per electron mass, spread 0.00 (0.03)

Polymorph F2 at 900 K: F2-1 88%, F2-4 12%. That is 1.3 effective orderings, and DFT moved 8.8% of the weight.
volume: 27.41 Å³/atom, spread 0.21 (27.35)
r²SCAN+rVV10 gap: 0.942 eV, spread 0.047 (0.954)
r²SCAN+rVV10 direct gap: 0.947 eV, spread 0.049 (0.960)
net moment: 0.028 μB/atom
mean inverse hole mass: 0.18 per electron mass, spread 0.02 (0.18)
mean inverse electron mass: 0.03 per electron mass, spread 0.00 (0.03)

Polymorph F2 at 1050 K: F2-1 80%, F2-4 20%. That is 1.5 effective orderings, and DFT moved 13% of the weight.
volume: 27.46 Å³/atom, spread 0.25 (27.38)
r²SCAN+rVV10 gap: 0.930 eV, spread 0.057 (0.949)
r²SCAN+rVV10 direct gap: 0.936 eV, spread 0.060 (0.955)
net moment: 0.028 μB/atom
mean inverse hole mass: 0.17 per electron mass, spread 0.02 (0.18)
mean inverse electron mass: 0.03 per electron mass, spread 0.00 (0.03)

Polymorph F2 at 1200 K: F2-1 72%, F2-4 28%. That is 1.7 effective orderings, and DFT moved 16% of the weight.
volume: 27.51 Å³/atom, spread 0.28 (27.41)
r²SCAN+rVV10 gap: 0.919 eV, spread 0.065 (0.942)
r²SCAN+rVV10 direct gap: 0.923 eV, spread 0.067 (0.947)
net moment: 0.028 μB/atom
mean inverse hole mass: 0.17 per electron mass, spread 0.02 (0.18)
mean inverse electron mass: 0.02 per electron mass, spread 0.00 (0.03)

Polymorph F2 at 1500 K: F2-1 57%, F2-4 43%. That is 2.0 effective orderings, and DFT moved 18% of the weight.
volume: 27.61 Å³/atom, spread 0.31 (27.49)
r²SCAN+rVV10 gap: 0.897 eV, spread 0.071 (0.923)
r²SCAN+rVV10 direct gap: 0.900 eV, spread 0.074 (0.928)
net moment: 0.028 μB/atom
mean inverse hole mass: 0.16 per electron mass, spread 0.03 (0.17)
mean inverse electron mass: 0.02 per electron mass, spread 0.00 (0.02)

Polymorph F2 at 1800 K: F2-4 55%, F2-1 45%. That is 2.0 effective orderings, and DFT moved 17% of the weight.
volume: 27.68 Å³/atom, spread 0.31 (27.57)
r²SCAN+rVV10 gap: 0.879 eV, spread 0.071 (0.904)
r²SCAN+rVV10 direct gap: 0.882 eV, spread 0.075 (0.908)
net moment: 0.028 μB/atom
mean inverse hole mass: 0.16 per electron mass, spread 0.03 (0.16)
mean inverse electron mass: 0.02 per electron mass, spread 0.00 (0.02)

Polymorph F1, from its one ordering with a weight in DFT, F1-1:
volume: 27.68 Å³/atom
r²SCAN+rVV10 gap: 0.785 eV
r²SCAN+rVV10 direct gap: 0.841 eV
net moment: 0.028 μB/atom
mean inverse hole mass: 0.03 per electron mass
mean inverse electron mass: 0.04 per electron mass

Polymorph S34, which is taken as one ordered structure:
volume: 27.33 Å³/atom
r²SCAN+rVV10 gap: 0.806 eV
r²SCAN+rVV10 direct gap: 0.806 eV
net moment: 0.028 μB/atom
mean inverse hole mass: 0.22 per electron mass
mean inverse electron mass: 0.03 per electron mass

Polymorph F3, from its one ordering with a weight in DFT, F3-1:
volume: 27.28 Å³/atom
r²SCAN+rVV10 gap: 1.062 eV
r²SCAN+rVV10 direct gap: 1.074 eV
net moment: 0.028 μB/atom
mean inverse hole mass: 0.10 per electron mass
mean inverse electron mass: 0.04 per electron mass

Polymorph S81, which is taken as one ordered structure:
volume: 27.63 Å³/atom
r²SCAN+rVV10 gap: 1.176 eV
r²SCAN+rVV10 direct gap: 1.176 eV
net moment: 0.028 μB/atom
mean inverse hole mass: 0.10 per electron mass
mean inverse electron mass: 0.08 per electron mass

Polymorph S31, which is taken as one ordered structure:
volume: 27.72 Å³/atom
r²SCAN+rVV10 gap: 1.211 eV
r²SCAN+rVV10 direct gap: 1.214 eV
net moment: 0.028 μB/atom
mean inverse hole mass: 0.06 per electron mass
mean inverse electron mass: 0.03 per electron mass

Polymorph S94, which is taken as one ordered structure:
volume: 27.52 Å³/atom
r²SCAN+rVV10 gap: 0.703 eV
r²SCAN+rVV10 direct gap: 0.718 eV
net moment: 0.028 μB/atom
mean inverse hole mass: 0.12 per electron mass
mean inverse electron mass: 0.17 per electron mass

Polymorph S60, which is taken as one ordered structure:
volume: 27.74 Å³/atom
r²SCAN+rVV10 gap: 1.249 eV
r²SCAN+rVV10 direct gap: 1.254 eV
net moment: 0.028 μB/atom
mean inverse hole mass: 0.16 per electron mass
mean inverse electron mass: 0.02 per electron mass

Polymorph S72, which is taken as one ordered structure:
volume: 28.12 Å³/atom
r²SCAN+rVV10 gap: 0.393 eV
r²SCAN+rVV10 direct gap: 0.494 eV
net moment: 0.028 μB/atom
mean inverse hole mass: 0.09 per electron mass
mean inverse electron mass: 0.10 per electron mass

Polymorph S61, which is taken as one ordered structure:
volume: 28.08 Å³/atom
r²SCAN+rVV10 gap: 1.104 eV
r²SCAN+rVV10 direct gap: 1.137 eV
net moment: 0.028 μB/atom
mean inverse hole mass: 0.23 per electron mass
mean inverse electron mass: 0.04 per electron mass

Polymorph S486, which is taken as one ordered structure:
volume: 28.17 Å³/atom
r²SCAN+rVV10 gap: 0.120 eV
r²SCAN+rVV10 direct gap: 0.120 eV
net moment: 0.028 μB/atom
mean inverse hole mass: 0.06 per electron mass
mean inverse electron mass: 0.24 per electron mass

Polymorph S452, which is taken as one ordered structure:
volume: 27.93 Å³/atom
r²SCAN+rVV10 gap: 1.146 eV
r²SCAN+rVV10 direct gap: 1.167 eV
net moment: 0.028 μB/atom
mean inverse hole mass: 0.07 per electron mass
mean inverse electron mass: 0.02 per electron mass

Polymorph S707, which is taken as one ordered structure:
volume: 27.97 Å³/atom
r²SCAN+rVV10 gap: 0.098 eV
r²SCAN+rVV10 direct gap: 0.136 eV
net moment: 0.028 μB/atom
mean inverse hole mass: 0.22 per electron mass
mean inverse electron mass: 0.27 per electron mass

Polymorph S862, which is taken as one ordered structure:
volume: 28.70 Å³/atom
r²SCAN+rVV10 gap: 0.986 eV
r²SCAN+rVV10 direct gap: 0.993 eV
net moment: 0.028 μB/atom
mean inverse hole mass: 0.07 per electron mass
mean inverse electron mass: 0.06 per electron mass

Polymorph S489, which is taken as one ordered structure:
volume: 28.29 Å³/atom
r²SCAN+rVV10 gap: 0.901 eV
r²SCAN+rVV10 direct gap: 0.902 eV
net moment: 0.028 μB/atom
mean inverse hole mass: 0.06 per electron mass
mean inverse electron mass: 0.05 per electron mass

The average r²SCAN+rVV10 gap of polymorph F2 at 900 K, as each ordering's share times its value:
F2-1: 0.8786 × 0.959 = 0.8425
F2-4: 0.1214 × 0.815 = 0.0990
The sum is 0.9415 over shares of 1.0000, which gives 0.941 eV.

The mean density of states of polymorph F1 at 300 K, per eV and atom, every 0.2 eV from -8 eV, with each ordering's valence top or Fermi level at 0:
0.00 0.00 0.00 0.00 0.00 0.00 0.01 0.13 0.41 0.28 0.04 0.52 0.95 0.73 1.12 0.78 0.05 0.11 0.27 0.49 0.70 0.80 0.96 0.92 0.79 0.78 0.70 0.70 0.79 0.93 1.14 1.16 1.08 1.39 1.58 1.49 1.30 1.27 1.15 0.72 0.28 0.02 0.00 0.02 0.11 0.01 0.00 0.00 0.00 0.00 0.00 0.00 0.00 0.02 0.17 0.38 0.38 0.25 0.32 0.44 0.77 0.79 0.65 0.71 0.40 0.27 0.19 0.12 0.00 0.00 0.00 0.00 0.00 0.08 0.27 0.33 0.23 0.19 0.17 0.19 0.33 0.33 0.27 0.32 0.41 0.61

The mean density of states of polymorph F1 at 900 K, per eV and atom, every 0.2 eV from -8 eV, with each ordering's valence top or Fermi level at 0:
0.00 0.00 0.00 0.00 0.00 0.00 0.01 0.13 0.41 0.28 0.04 0.52 0.95 0.73 1.12 0.78 0.05 0.11 0.27 0.49 0.70 0.80 0.96 0.92 0.79 0.78 0.70 0.70 0.79 0.93 1.14 1.16 1.08 1.39 1.58 1.49 1.30 1.27 1.15 0.72 0.28 0.02 0.00 0.02 0.11 0.01 0.00 0.00 0.00 0.00 0.00 0.00 0.00 0.02 0.17 0.38 0.38 0.25 0.32 0.44 0.77 0.79 0.65 0.71 0.40 0.27 0.19 0.12 0.00 0.00 0.00 0.00 0.00 0.08 0.27 0.33 0.23 0.19 0.17 0.19 0.33 0.33 0.27 0.32 0.41 0.61

The mean density of states of polymorph F2 at 300 K, per eV and atom, every 0.2 eV from -8 eV, with each ordering's valence top or Fermi level at 0:
0.00 0.00 0.00 0.00 0.01 0.13 0.13 0.12 0.36 0.41 0.33 0.48 1.13 0.99 0.83 0.07 0.01 0.10 0.25 0.61 0.84 0.91 1.04 0.95 0.82 0.84 0.84 0.77 0.75 0.85 1.10 1.22 1.39 1.57 1.70 1.59 1.07 0.87 0.80 0.45 0.20 0.01 0.00 0.00 0.03 0.10 0.01 0.00 0.00 0.00 0.00 0.00 0.00 0.01 0.14 0.30 0.55 0.46 0.60 0.73 0.64 0.64 0.58 0.67 0.47 0.04 0.00 0.00 0.00 0.00 0.00 0.01 0.15 0.24 0.18 0.15 0.27 0.31 0.08 0.15 0.23 0.22 0.27 0.40 0.60 0.71

The mean density of states of polymorph F2 at 900 K, per eV and atom, every 0.2 eV from -8 eV, with each ordering's valence top or Fermi level at 0:
0.00 0.00 0.00 0.00 0.01 0.12 0.14 0.12 0.34 0.37 0.36 0.51 1.12 1.04 0.77 0.09 0.01 0.10 0.25 0.59 0.82 0.89 1.02 0.96 0.84 0.84 0.84 0.75 0.76 0.85 1.08 1.21 1.39 1.56 1.69 1.58 1.12 0.92 0.80 0.44 0.21 0.01 0.00 0.00 0.04 0.09 0.01 0.00 0.00 0.00 0.00 0.00 0.00 0.01 0.15 0.31 0.54 0.46 0.56 0.70 0.64 0.63 0.58 0.67 0.48 0.08 0.00 0.00 0.00 0.00 0.00 0.01 0.14 0.22 0.19 0.16 0.27 0.29 0.10 0.17 0.23 0.22 0.29 0.43 0.61 0.71

The mean density of states of polymorph F3 at 300 K, per eV and atom, every 0.2 eV from -8 eV, with each ordering's valence top or Fermi level at 0:
0.00 0.00 0.00 0.00 0.01 0.21 0.18 0.37 0.19 0.45 0.49 0.79 0.72 0.90 0.56 0.09 0.05 0.00 0.14 0.42 0.75 0.83 1.06 1.07 0.96 0.88 0.77 0.66 0.67 0.79 0.92 1.12 1.43 1.44 1.63 1.80 1.73 1.16 0.54 0.35 0.37 0.02 0.00 0.00 0.00 0.09 0.05 0.00 0.00 0.00 0.00 0.00 0.00 0.12 0.20 0.23 0.21 0.36 0.39 0.68 0.63 0.69 0.67 0.59 0.55 0.42 0.07 0.00 0.00 0.00 0.00 0.07 0.34 0.29 0.22 0.18 0.15 0.19 0.20 0.02 0.09 0.16 0.13 0.41 0.50 0.54 0.68

The mean density of states of polymorph F3 at 900 K, per eV and atom, every 0.2 eV from -8 eV, with each ordering's valence top or Fermi level at 0:
0.00 0.00 0.00 0.00 0.01 0.21 0.18 0.37 0.19 0.45 0.49 0.79 0.72 0.90 0.56 0.09 0.05 0.00 0.14 0.42 0.75 0.83 1.06 1.07 0.96 0.88 0.77 0.66 0.67 0.79 0.92 1.12 1.43 1.44 1.63 1.80 1.73 1.16 0.54 0.35 0.37 0.02 0.00 0.00 0.00 0.09 0.05 0.00 0.00 0.00 0.00 0.00 0.00 0.12 0.20 0.23 0.21 0.36 0.39 0.68 0.63 0.69 0.67 0.59 0.55 0.42 0.07 0.00 0.00 0.00 0.00 0.07 0.34 0.29 0.22 0.18 0.15 0.19 0.20 0.02 0.09 0.16 0.13 0.41 0.50 0.54 0.68

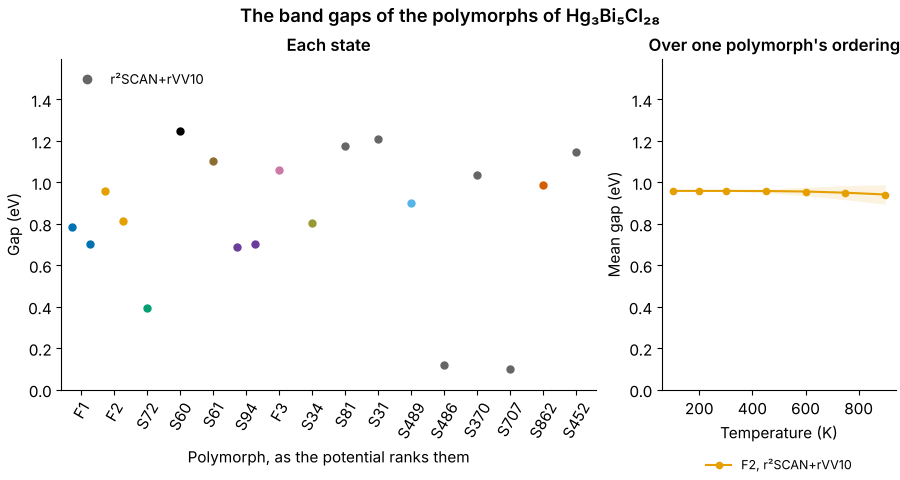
Left, the gaps of each polymorph's states that have DFT; in r²SCAN+rVV10 F1 has 0.70 to 0.78 eV, counting the cell that began quasirandom. Right, each polymorph with shared sites averaged over its own static orderings alone, with their spread shaded. In r²SCAN+rVV10 F2 has 0.96 eV at 300 K and 0.94 at 900 K.

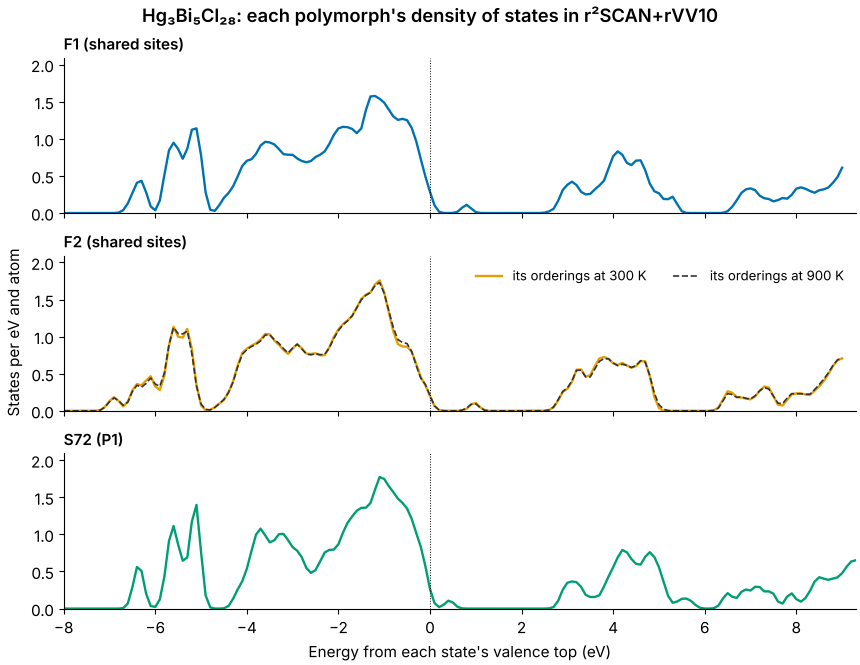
The density of states of F1, F2 and S72, the lowest 3 polymorphs in the potential at 300 K that have DFT. F2 is averaged over its own static orderings, as weighted at 300 and 900 K. Each state's valence top is put at 0, and each is smeared by 0.1 eV.
